# Native point defects: AcV9Sn2, polymorph F1 (part 2 of 2)

Calculated with VASP (r²SCAN+rVV10), except where a learned potential is named.

AcV9Sn2 is treated as an alloy, with no charges.

## The defects, one by one

Its atoms are V 1 to 72, Sn 73 to 87 and Ac 88 to 95. These are the relaxed atoms nearest to the defect, and any others that moved far, with the moments that VASP found in their spheres.

| Atom | From the defect (Å) | Offset x, y, z (Å) | Moved (Å) | Moment (μB) |
|---|---|---|---|---|
| V2 | 2.51 | 0.00 0.00 −2.51 | 0.24 | 1.42 |
| V6 | 2.55 | 2.02 −1.16 −1.04 | 0.24 | −1.95 |
| V42 | 2.55 | −2.02 −1.16 −1.04 | 0.24 | −1.95 |
| V24 | 2.55 | 0.00 2.33 −1.04 | 0.24 | −1.96 |
| V63 | 3.15 | 0.00 −2.58 −1.80 | 0.06 | −0.47 |
| V45 | 3.15 | −2.24 1.29 −1.80 | 0.07 | −0.47 |
| V9 | 3.15 | 2.24 1.29 −1.80 | 0.07 | −0.46 |
| Ac94 | 3.31 | 0.00 −2.51 2.16 | 0.04 | −0.03 |
| Ac92 | 3.31 | −2.17 1.26 2.16 | 0.04 | −0.03 |
| Ac88 | 3.31 | 2.18 1.26 2.16 | 0.04 | −0.03 |
| V4 | 4.27 | 2.16 −1.25 −3.47 | 0.08 | 0.01 |
| V40 | 4.27 | −2.17 −1.25 −3.47 | 0.08 | 0.01 |
| V22 | 4.27 | 0.00 2.50 −3.47 | 0.08 | 0.02 |
| Sn76 | 4.37 | 2.21 −3.77 0.00 | 0.03 | 0.04 |

On the way, 1 of the magnetic ions' moments turned over, so this energy also has that change of spin order in it.

E_defect − E_perfect = −1921.1825 − (−1948.6265) = 27.444 eV.

With the second sampling of k the same atoms gave this.

```
   1 F= -.19213612E+04 E0= -.19212095E+04  d E =-.303244E+00  mag=     0.0942
```

There the difference is −1921.2095 − (−1948.6340) = 27.424 eV, which is the one used, as that mesh is denser. The error bar is √(0.019² + 0.001²), which is rounded to 0.02 eV.

Against the pure elements, E_f = 27.424 + (−24.336) = 3.09 ± 0.02 eV. It becomes 3.09 + (−0.62) = 2.47 eV when fixed by the rival phases.

### The Sn-on-V antisite, on site V1

#### Charge 0

VASP printed this energy after each step of the relaxation, in eV, and then these last iterations.

```
   1 F= -.19584967E+04 E0= -.19583228E+04  d E =-.347819E+00  mag=    -3.4918
   1 F= -.19586979E+04 E0= -.19585254E+04  d E =-.195870E+04  mag=    -3.6106
   2 F= -.19586888E+04 E0= -.19585170E+04  d E =-.195869E+04  mag=    -3.8443
   3 F= -.19587752E+04 E0= -.19586035E+04  d E =-.195878E+04  mag=    -4.0060
   4 F= -.19587984E+04 E0= -.19586274E+04  d E =-.195880E+04  mag=    -3.9772
   5 F= -.19588015E+04 E0= -.19586309E+04  d E =-.195880E+04  mag=    -4.0865
   6 F= -.19587986E+04 E0= -.19586288E+04  d E =-.195880E+04  mag=    -4.1761
   7 F= -.19588059E+04 E0= -.19586362E+04  d E =-.195881E+04  mag=    -4.1533
   8 F= -.19588042E+04 E0= -.19586344E+04  d E =-.195880E+04  mag=    -4.2131
   9 F= -.19588049E+04 E0= -.19586358E+04  d E =-.195880E+04  mag=    -4.3252
  10 F= -.19587997E+04 E0= -.19586316E+04  d E =-.195880E+04  mag=    -4.4194
  11 F= -.19588063E+04 E0= -.19586377E+04  d E =-.195881E+04  mag=    -4.3455
  12 F= -.19588012E+04 E0= -.19586319E+04  d E =-.195880E+04  mag=    -4.3533
   1 F= -.19588012E+04 E0= -.19586311E+04  d E =-.340283E+00  mag=    -4.4755

       N       E                     dE             d eps       ncg     rms          rms(c)
...
DAV:   2    -0.196131946885E+04   -0.24227E+01   -0.13619E+01 18045   0.510E+00    0.125E+01
DAV:   3    -0.195862150060E+04    0.26980E+01   -0.81965E+00 17415   0.414E+00    0.131E+00
DAV:   4    -0.195879742740E+04   -0.17593E+00   -0.23893E-01 15225   0.801E-01    0.398E-01
DAV:   5    -0.195880128960E+04   -0.38622E-02   -0.30550E-02 15255   0.344E-01    0.236E-01
DAV:   6    -0.195880111184E+04    0.17776E-03   -0.45962E-03 14160   0.161E-01    0.107E-01
DAV:   7    -0.195880120501E+04   -0.93171E-04   -0.49049E-04  8865   0.528E-02
   1 F= -.19588012E+04 E0= -.19586311E+04  d E =-.340283E+00  mag=    -4.4755

  free  energy   TOTEN  =     -1958.80120501 eV
  energy  without entropy=    -1958.46092228  energy(sigma->0) =    -1958.63106364
```

It started from PET-OMAD's structure, slightly shaken. In 14 steps F fell by 0.30 eV, E0 ended at −1958.6311 eV, and the largest force ended at 0.142 eV/Å. The cell's moment is −4.46 μB, against −0.01 without the defect. The relaxation and the second sampling of k took 133 min of wall time on 60 CPU cores.

Its atoms are V 1 to 71, Sn 72 to 88 and Ac 89 to 96. These are the relaxed atoms nearest to the defect, and any others that moved far, with the moments that VASP found in their spheres.

| Atom | From the defect (Å) | Offset x, y, z (Å) | Moved (Å) | Moment (μB) |
|---|---|---|---|---|
| Sn72 (the defect's) | 0.00 | 0.00 0.00 0.00 | 0.38 | 0.03 |
| V2 | 2.76 | 0.00 −0.01 2.76 | 0.02 | 1.14 |
| V7 | 2.77 | 2.24 1.29 1.02 | 0.08 | −0.83 |
| V43 | 2.77 | −2.24 1.29 1.02 | 0.08 | −0.83 |
| V61 | 2.78 | 0.00 −2.59 1.02 | 0.07 | −0.83 |
| Sn78 | 2.91 | 0.00 2.79 −0.83 | 0.27 | −0.02 |
| Sn82 | 2.91 | −2.41 −1.39 −0.83 | 0.26 | −0.02 |
| Sn74 | 2.91 | 2.42 −1.40 −0.83 | 0.27 | −0.02 |
| V22 | 3.19 | 0.00 2.52 1.94 | 0.01 | −0.83 |
| V40 | 3.19 | −2.19 −1.27 1.94 | 0.00 | −0.84 |
| V4 | 3.19 | 2.19 −1.27 1.95 | 0.00 | −0.84 |
| Ac89 | 3.87 | 2.17 1.24 −2.95 | 0.05 | 0.01 |
| Ac93 | 3.87 | −2.16 1.26 −2.95 | 0.05 | 0.01 |
| Ac95 | 3.89 | −0.01 −2.54 −2.96 | 0.04 | 0.01 |

On the way, 4 of the magnetic ions' moments turned over, so this energy also has that change of spin order in it.

E_defect − E_perfect = −1958.6311 − (−1948.6265) = −10.005 eV.

With the second sampling of k the same atoms gave this.

```
   1 F= -.19588315E+04 E0= -.19586699E+04  d E =-.323238E+00  mag=    -4.2626
```

There the difference is −1958.6699 − (−1948.6340) = −10.036 eV, which is the one used, as that mesh is denser. The error bar is √(0.031² + 0.011²), which is rounded to 0.04 eV.

Against the pure elements, E_f = −10.036 + (−13.822) − (−24.336) = 0.48 ± 0.04 eV. It becomes 0.48 + (0.02) − (−0.62) = 1.11 eV when fixed by the rival phases.

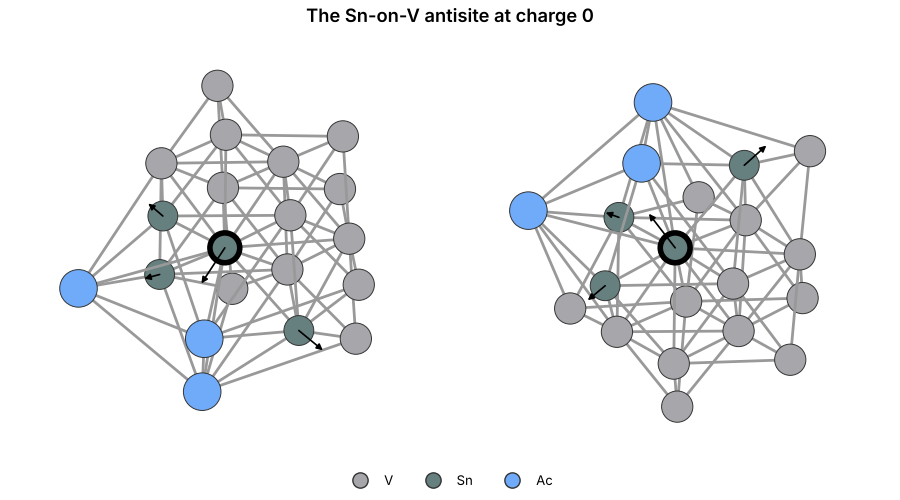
The relaxed atoms within 4.4 Å of the Sn-on-V antisite at charge 0, in two views. The defect's own atom has a thick black ring. An arrow starts at an atom's new place and shows the move that brought it there, 3 times enlarged, where that is over 0.1 Å.

### The Sn-on-Ac antisite, on site Ac1

#### Charge 0

VASP printed this energy after each step of the relaxation, in eV, and then these last iterations.

```
   1 F= -.19013210E+04 E0= -.19011698E+04  d E =-.302433E+00  mag=    -0.1114
   1 F= -.19013875E+04 E0= -.19012411E+04  d E =-.190139E+04  mag=    -0.0899
   2 F= -.19015655E+04 E0= -.19014228E+04  d E =-.190157E+04  mag=    -0.0330
   3 F= -.19015624E+04 E0= -.19014189E+04  d E =-.190156E+04  mag=    -0.0332
   4 F= -.19015829E+04 E0= -.19014397E+04  d E =-.190158E+04  mag=    -0.0132
   5 F= -.19015726E+04 E0= -.19014299E+04  d E =-.190157E+04  mag=    -0.0499
   6 F= -.19015951E+04 E0= -.19014525E+04  d E =-.190160E+04  mag=    -0.0320
   7 F= -.19015939E+04 E0= -.19014513E+04  d E =-.190159E+04  mag=    -0.0369
   8 F= -.19015960E+04 E0= -.19014537E+04  d E =-.190160E+04  mag=    -0.0328
   9 F= -.19015903E+04 E0= -.19014478E+04  d E =-.190159E+04  mag=    -0.0129
  10 F= -.19015942E+04 E0= -.19014516E+04  d E =-.190159E+04  mag=    -0.0152
  11 F= -.19015940E+04 E0= -.19014516E+04  d E =-.190159E+04  mag=    -0.0140
  12 F= -.19015830E+04 E0= -.19014405E+04  d E =-.190158E+04  mag=    -0.0098
  13 F= -.19015948E+04 E0= -.19014523E+04  d E =-.190159E+04  mag=     0.0010
   1 F= -.19015948E+04 E0= -.19014521E+04  d E =-.285563E+00  mag=     0.0427

       N       E                     dE             d eps       ncg     rms          rms(c)
DAV:   1    -0.190162268402E+04   -0.19016E+04   -0.72762E-02 15360   0.628E-01    0.128E+00
DAV:   2    -0.190215408320E+04   -0.53140E+00   -0.26989E+00 17745   0.295E+00    0.591E+00
DAV:   3    -0.190155195113E+04    0.60213E+00   -0.20650E+00 17385   0.210E+00    0.594E-01
DAV:   4    -0.190159399575E+04   -0.42045E-01   -0.49996E-02 14745   0.371E-01    0.152E-01
DAV:   5    -0.190159483350E+04   -0.83775E-03   -0.59955E-03 13680   0.134E-01    0.726E-02
DAV:   6    -0.190159483557E+04   -0.20695E-05   -0.56673E-04  9315   0.600E-02
   1 F= -.19015948E+04 E0= -.19014521E+04  d E =-.285563E+00  mag=     0.0427

  free  energy   TOTEN  =     -1901.59483557 eV
  energy  without entropy=    -1901.30927236  energy(sigma->0) =    -1901.45205396
```

It started from PET-OMAD's structure, slightly shaken. In 15 steps F fell by 0.27 eV, E0 ended at −1901.4521 eV, and the largest force ended at 0.024 eV/Å. The cell's moment is 0.03 μB, against −0.01 without the defect. The relaxation and the second sampling of k took 142 min of wall time on 60 CPU cores.

Its atoms are V 1 to 72, Sn 73 to 89 and Ac 90 to 96. These are the relaxed atoms nearest to the defect, and any others that moved far, with the moments that VASP found in their spheres.

| Atom | From the defect (Å) | Offset x, y, z (Å) | Moved (Å) | Moment (μB) |
|---|---|---|---|---|
| Sn75 (the defect's) | 0.00 | 0.00 0.00 0.00 | 0.02 | 0.00 |
| Sn87 | 3.26 | 2.12 1.22 2.15 | 0.08 | −0.04 |
| Sn79 | 3.27 | −2.14 1.22 2.15 | 0.08 | −0.04 |
| Sn82 | 3.27 | 2.11 −1.22 −2.18 | 0.09 | 0.05 |
| Sn74 | 3.28 | −0.01 −2.47 2.15 | 0.07 | −0.04 |
| Sn86 | 3.29 | −0.01 2.46 −2.18 | 0.07 | 0.05 |
| Sn73 | 3.29 | −2.14 −1.22 −2.18 | 0.08 | 0.05 |
| V8 | 3.96 | −0.01 −0.02 3.96 | 0.02 | 0.91 |
| V9 | 3.99 | −0.01 0.01 −3.99 | 0.02 | −0.92 |
| V55 | 4.22 | −0.01 2.52 3.38 | 0.03 | 1.62 |
| V37 | 4.22 | 2.18 −1.28 3.38 | 0.03 | 1.62 |
| V1 | 4.24 | −2.21 −1.28 3.38 | 0.04 | 1.62 |
| V60 | 4.25 | 2.18 1.28 −3.41 | 0.03 | −1.62 |
| V6 | 4.25 | −0.01 −2.53 −3.41 | 0.03 | −1.62 |

E_defect − E_perfect = −1901.4521 − (−1948.6265) = 47.174 eV.

With the second sampling of k the same atoms gave this.

```
   1 F= -.19016020E+04 E0= -.19014435E+04  d E =-.317113E+00  mag=    -0.0020
```

There the difference is −1901.4435 − (−1948.6340) = 47.191 eV, which is the one used, as that mesh is denser. The error bar is √(0.016² + 0.005²), which is rounded to 0.02 eV.

Against the pure elements, E_f = 47.191 − (−24.336) + (−68.330) = 3.20 ± 0.02 eV. It becomes 3.20 − (−0.62) + (−1.08) = 2.73 eV when fixed by the rival phases.

### The Ac vacancy, on site Ac1

#### Charge 0

VASP printed this energy after each step of the relaxation, in eV, and then these last iterations.

```
   1 F= -.18763916E+04 E0= -.18762586E+04  d E =-.265992E+00  mag=    -0.0503
   1 F= -.18765975E+04 E0= -.18764777E+04  d E =-.187660E+04  mag=    -0.0099
   2 F= -.18766013E+04 E0= -.18764823E+04  d E =-.187660E+04  mag=    -0.0169
   3 F= -.18766266E+04 E0= -.18765072E+04  d E =-.187663E+04  mag=     0.0192
   4 F= -.18766142E+04 E0= -.18764954E+04  d E =-.187661E+04  mag=    -0.0150
   5 F= -.18766390E+04 E0= -.18765207E+04  d E =-.187664E+04  mag=     0.0034
   6 F= -.18766332E+04 E0= -.18765146E+04  d E =-.187663E+04  mag=     0.0066
   7 F= -.18766432E+04 E0= -.18765249E+04  d E =-.187664E+04  mag=     0.0025
   8 F= -.18766414E+04 E0= -.18765236E+04  d E =-.187664E+04  mag=     0.0073
   9 F= -.18766436E+04 E0= -.18765259E+04  d E =-.187664E+04  mag=    -0.0013
  10 F= -.18766421E+04 E0= -.18765242E+04  d E =-.187664E+04  mag=     0.0049
  11 F= -.18766422E+04 E0= -.18765238E+04  d E =-.187664E+04  mag=     0.0123
  12 F= -.18766386E+04 E0= -.18765201E+04  d E =-.187664E+04  mag=     0.0026
   1 F= -.18766389E+04 E0= -.18765203E+04  d E =-.237116E+00  mag=     0.0036

       N       E                     dE             d eps       ncg     rms          rms(c)
DAV:   1    -0.187665446790E+04   -0.18767E+04   -0.62996E-02 16245   0.594E-01    0.923E-01
DAV:   2    -0.187673525528E+04   -0.80787E-01   -0.80412E-01 16470   0.182E+00    0.251E+00
DAV:   3    -0.187663873637E+04    0.96519E-01   -0.55115E-01 16155   0.121E+00    0.728E-01
DAV:   4    -0.187663833762E+04    0.39875E-03   -0.41054E-02 15600   0.386E-01    0.166E-01
DAV:   5    -0.187663886264E+04   -0.52501E-03   -0.36293E-03 12705   0.124E-01    0.601E-02
DAV:   6    -0.187663888017E+04   -0.17534E-04   -0.27444E-04  8145   0.445E-02
   1 F= -.18766389E+04 E0= -.18765203E+04  d E =-.237116E+00  mag=     0.0036

  free  energy   TOTEN  =     -1876.63888017 eV
  energy  without entropy=    -1876.40176461  energy(sigma->0) =    -1876.52032239
```

It started from PET-OMAD's structure, slightly shaken. In 14 steps F fell by 0.25 eV, E0 ended at −1876.5203 eV, and the largest force ended at 0.070 eV/Å. The cell's moment is 0.00 μB, against −0.01 without the defect. The relaxation and the second sampling of k took 133 min of wall time on 60 CPU cores.

Its atoms are V 1 to 72, Sn 73 to 88 and Ac 89 to 95. These are the relaxed atoms nearest to the defect, and any others that moved far, with the moments that VASP found in their spheres.

| Atom | From the defect (Å) | Offset x, y, z (Å) | Moved (Å) | Moment (μB) |
|---|---|---|---|---|
| Sn78 | 3.23 | −2.09 1.21 2.15 | 0.13 | −0.05 |
| Sn74 | 3.24 | 0.02 −2.42 2.14 | 0.12 | −0.05 |
| Sn73 | 3.24 | −2.10 −1.21 −2.15 | 0.12 | 0.05 |
| Sn81 | 3.24 | 2.10 −1.21 −2.15 | 0.11 | 0.05 |
| Sn85 | 3.24 | 0.01 2.43 −2.15 | 0.11 | 0.05 |
| Sn86 | 3.25 | 2.11 1.22 2.15 | 0.10 | −0.05 |
| V8 | 3.92 | 0.02 0.00 3.92 | 0.05 | 0.91 |
| V9 | 3.92 | 0.00 0.00 −3.92 | 0.04 | −0.90 |
| V1 | 4.21 | −2.17 −1.27 3.38 | 0.02 | 1.60 |
| V6 | 4.22 | 0.00 −2.53 −3.38 | 0.01 | −1.59 |
| V24 | 4.23 | −2.19 1.27 −3.38 | 0.01 | −1.60 |
| V55 | 4.23 | 0.01 2.54 3.38 | 0.02 | 1.60 |
| V60 | 4.23 | 2.20 1.27 −3.38 | 0.02 | −1.59 |
| V37 | 4.23 | 2.21 −1.26 3.38 | 0.03 | 1.60 |

E_defect − E_perfect = −1876.5203 − (−1948.6265) = 72.106 eV.

With the second sampling of k the same atoms gave this.

```
   1 F= -.18766235E+04 E0= -.18764812E+04  d E =-.284522E+00  mag=     0.0281
```

There the difference is −1876.4813 − (−1948.6340) = 72.153 eV, which is the one used, as that mesh is denser. The error bar is √(0.047² + 0.011²), which is rounded to 0.05 eV.

Against the pure elements, E_f = 72.153 + (−68.330) = 3.82 ± 0.05 eV. It becomes 3.82 + (−1.08) = 2.74 eV when fixed by the rival phases.

### The Ac-on-V antisite, on site V5

#### Charge 0

VASP printed this energy after each step of the relaxation, in eV, and then these last iterations.

```
   1 F= -.19996774E+04 E0= -.19995315E+04  d E =-.291859E+00  mag=    -3.5723
   1 F= -.19995185E+04 E0= -.19993731E+04  d E =-.199952E+04  mag=    -3.2177
   2 F= -.19998891E+04 E0= -.19997431E+04  d E =-.199989E+04  mag=    -3.2126
   3 F= -.19999558E+04 E0= -.19998119E+04  d E =-.199996E+04  mag=    -3.1407
   4 F= -.19999904E+04 E0= -.19998467E+04  d E =-.199999E+04  mag=    -3.0903
   5 F= -.19999772E+04 E0= -.19998332E+04  d E =-.199998E+04  mag=    -3.0555
   6 F= -.19999983E+04 E0= -.19998547E+04  d E =-.200000E+04  mag=    -3.0588
   7 F= -.19999844E+04 E0= -.19998414E+04  d E =-.199998E+04  mag=    -3.0046
   8 F= -.20000047E+04 E0= -.19998617E+04  d E =-.200000E+04  mag=    -3.0052
   9 F= -.20000019E+04 E0= -.19998592E+04  d E =-.200000E+04  mag=    -2.9763
  10 F= -.20000042E+04 E0= -.19998618E+04  d E =-.200000E+04  mag=    -2.9483
  11 F= -.20000011E+04 E0= -.19998587E+04  d E =-.200000E+04  mag=    -2.9488
  12 F= -.20000055E+04 E0= -.19998632E+04  d E =-.200001E+04  mag=    -2.9604
  13 F= -.19999637E+04 E0= -.19998217E+04  d E =-.199996E+04  mag=    -2.9578
  14 F= -.20000037E+04 E0= -.19998616E+04  d E =-.200000E+04  mag=    -2.9410
  15 F= -.20000020E+04 E0= -.19998600E+04  d E =-.200000E+04  mag=    -2.9698
   1 F= -.20000019E+04 E0= -.19998589E+04  d E =-.285910E+00  mag=    -3.0349

       N       E                     dE             d eps       ncg     rms          rms(c)
...
DAV:   2    -0.200251634100E+04   -0.23869E+01   -0.12658E+01 18195   0.548E+00    0.129E+01
DAV:   3    -0.199980270965E+04    0.27136E+01   -0.96892E+00 16905   0.410E+00    0.145E+00
DAV:   4    -0.199999747885E+04   -0.19477E+00   -0.27453E-01 15825   0.866E-01    0.408E-01
DAV:   5    -0.200000206037E+04   -0.45815E-02   -0.33855E-02 15750   0.366E-01    0.249E-01
DAV:   6    -0.200000182029E+04    0.24008E-03   -0.55102E-03 14250   0.182E-01    0.118E-01
DAV:   7    -0.200000189764E+04   -0.77353E-04   -0.59904E-04  9330   0.595E-02
   1 F= -.20000019E+04 E0= -.19998589E+04  d E =-.285910E+00  mag=    -3.0349

  free  energy   TOTEN  =     -2000.00189764 eV
  energy  without entropy=    -1999.71598768  energy(sigma->0) =    -1999.85894266
```

It started from PET-OMAD's structure, slightly shaken. In 17 steps F fell by 0.32 eV, E0 ended at −1999.8589 eV, and the largest force ended at 0.105 eV/Å. The cell's moment is −3.01 μB, against −0.01 without the defect. The relaxation and the second sampling of k took 150 min of wall time on 60 CPU cores.

Its atoms are V 1 to 71, Sn 72 to 87 and Ac 88 to 96. These are the relaxed atoms nearest to the defect, and any others that moved far, with the moments that VASP found in their spheres.

| Atom | From the defect (Å) | Offset x, y, z (Å) | Moved (Å) | Moment (μB) |
|---|---|---|---|---|
| Ac88 (the defect's) | 0.00 | 0.00 0.00 0.00 | 0.06 | 0.02 |
| V7 | 2.74 | 0.00 0.00 2.74 | 0.22 | 0.22 |
| V1 | 2.74 | −2.29 −1.32 −0.72 | 0.13 | 1.80 |
| V36 | 2.74 | 2.29 −1.32 −0.72 | 0.13 | 1.81 |
| V54 | 2.74 | 0.00 2.65 −0.72 | 0.15 | 1.81 |
| V5 | 2.88 | 0.00 −2.72 0.95 | 0.18 | −1.25 |
| V58 | 2.88 | 2.36 1.37 0.95 | 0.21 | −1.25 |
| V22 | 2.88 | −2.36 1.36 0.95 | 0.21 | −1.25 |
| V38 | 3.13 | 2.24 −1.29 1.77 | 0.08 | −0.36 |
| V3 | 3.14 | −2.24 −1.29 1.77 | 0.08 | −0.35 |
| V56 | 3.14 | 0.00 2.59 1.78 | 0.10 | −0.35 |
| Sn77 | 3.24 | −2.28 1.31 −1.89 | 0.13 | −0.06 |
| Sn85 | 3.24 | 2.28 1.31 −1.90 | 0.14 | −0.06 |
| Sn73 | 3.24 | 0.00 −2.63 −1.90 | 0.11 | −0.06 |

E_defect − E_perfect = −1999.8589 − (−1948.6265) = −51.232 eV.

With the second sampling of k the same atoms gave this.

```
   1 F= -.20000253E+04 E0= -.19998814E+04  d E =-.287765E+00  mag=    -2.3977
```

There the difference is −1999.8815 − (−1948.6340) = −51.247 eV, which is the one used, as that mesh is denser. The error bar is √(0.015² + 0.009²), which is rounded to 0.02 eV.

Against the pure elements, E_f = −51.247 + (−13.822) − (−68.330) = 3.26 ± 0.02 eV. It becomes 3.26 + (0.02) − (−1.08) = 4.36 eV when fixed by the rival phases.

### The Ac-on-Sn antisite, on site Sn1

#### Charge 0

VASP printed this energy after each step of the relaxation, in eV, and then these last iterations.

```
   1 F= -.19887146E+04 E0= -.19885410E+04  d E =-.347223E+00  mag=     3.7533
   1 F= -.19887205E+04 E0= -.19885469E+04  d E =-.198872E+04  mag=     4.0370
   2 F= -.19888789E+04 E0= -.19887067E+04  d E =-.198888E+04  mag=     3.8335
   3 F= -.19888782E+04 E0= -.19887080E+04  d E =-.198888E+04  mag=     3.6413
   4 F= -.19889270E+04 E0= -.19887569E+04  d E =-.198893E+04  mag=     3.7258
   5 F= -.19889247E+04 E0= -.19887543E+04  d E =-.198892E+04  mag=     3.7398
   6 F= -.19889318E+04 E0= -.19887617E+04  d E =-.198893E+04  mag=     3.6911
   7 F= -.19889270E+04 E0= -.19887576E+04  d E =-.198893E+04  mag=     3.6315
   8 F= -.19889350E+04 E0= -.19887656E+04  d E =-.198893E+04  mag=     3.6623
   9 F= -.19889347E+04 E0= -.19887654E+04  d E =-.198893E+04  mag=     3.6564
  10 F= -.19889322E+04 E0= -.19887634E+04  d E =-.198893E+04  mag=     3.6013
  11 F= -.19889342E+04 E0= -.19887655E+04  d E =-.198893E+04  mag=     3.6164
  12 F= -.19889311E+04 E0= -.19887631E+04  d E =-.198893E+04  mag=     3.6751
  13 F= -.19889358E+04 E0= -.19887674E+04  d E =-.198894E+04  mag=     3.6585
   1 F= -.19889328E+04 E0= -.19887632E+04  d E =-.339194E+00  mag=     3.5923

       N       E                     dE             d eps       ncg     rms          rms(c)
...
DAV:   9    -0.198893244772E+04   -0.42262E-02   -0.44548E-02 17925   0.535E-01    0.861E-01
DAV:  10    -0.198893209083E+04    0.35689E-03   -0.34054E-02 17625   0.489E-01    0.467E-01
DAV:  11    -0.198893255248E+04   -0.46165E-03   -0.10524E-02 16395   0.209E-01    0.287E-01
DAV:  12    -0.198893270746E+04   -0.15499E-03   -0.35941E-03 13395   0.133E-01    0.204E-01
DAV:  13    -0.198893279730E+04   -0.89835E-04   -0.20840E-03 12465   0.113E-01    0.946E-02
DAV:  14    -0.198893283188E+04   -0.34583E-04   -0.47902E-04  8820   0.645E-02
   1 F= -.19889328E+04 E0= -.19887632E+04  d E =-.339194E+00  mag=     3.5923

  free  energy   TOTEN  =     -1988.93283188 eV
  energy  without entropy=    -1988.59363749  energy(sigma->0) =    -1988.76323469
```

It started from PET-OMAD's structure, slightly shaken. In 15 steps F fell by 0.22 eV, E0 ended at −1988.7632 eV, and the largest force ended at 0.120 eV/Å. The cell's moment is 3.61 μB, against −0.01 without the defect. The relaxation and the second sampling of k took 150 min of wall time on 60 CPU cores.

Its atoms are V 1 to 72, Sn 73 to 87 and Ac 88 to 96. These are the relaxed atoms nearest to the defect, and any others that moved far, with the moments that VASP found in their spheres.

| Atom | From the defect (Å) | Offset x, y, z (Å) | Moved (Å) | Moment (μB) |
|---|---|---|---|---|
| Ac88 (the defect's) | 0.00 | 0.00 0.00 0.00 | 0.16 | −0.05 |
| V42 | 2.90 | −2.21 −1.27 −1.38 | 0.06 | −1.53 |
| V6 | 2.91 | 2.23 −1.26 −1.38 | 0.06 | −1.55 |
| V2 | 2.91 | 0.01 0.01 −2.91 | 0.01 | 1.18 |
| V24 | 2.91 | 0.01 2.57 −1.38 | 0.06 | −1.56 |
| V63 | 3.24 | 0.01 −2.55 −2.01 | 0.09 | 0.47 |
| V45 | 3.25 | −2.20 1.29 −2.01 | 0.09 | 0.41 |
| V9 | 3.26 | 2.22 1.29 −2.01 | 0.10 | 0.27 |
| Ac95 | 3.43 | 0.01 −2.65 2.18 | 0.19 | 0.00 |
| Ac93 | 3.43 | −2.29 1.35 2.18 | 0.19 | 0.00 |
| Ac89 | 3.44 | 2.30 1.35 2.17 | 0.19 | 0.00 |
| Sn84 | 4.36 | −2.16 −3.78 −0.18 | 0.03 | 0.02 |
| Sn80 | 4.36 | −4.36 0.02 −0.17 | 0.02 | 0.02 |
| Sn76 | 4.37 | 2.18 −3.78 −0.18 | 0.02 | 0.02 |

On the way, 1 of the magnetic ions' moments turned over, so this energy also has that change of spin order in it.

E_defect − E_perfect = −1988.7632 − (−1948.6265) = −40.137 eV.

With the second sampling of k the same atoms gave this.

```
   1 F= -.19889505E+04 E0= -.19887817E+04  d E =-.337658E+00  mag=     2.6613
```

There the difference is −1988.7817 − (−1948.6340) = −40.148 eV, which is the one used, as that mesh is denser. The error bar is √(0.011² + 0.006²), which is rounded to 0.01 eV.

Against the pure elements, E_f = −40.148 + (−24.336) − (−68.330) = 3.85 ± 0.01 eV. It becomes 3.85 + (−0.62) − (−1.08) = 4.32 eV when fixed by the rival phases.

## All the formation energies

| Defect | fixed by the rival phases (eV) | Error bar (eV) |
|---|---|---|
| V vacancy | 1.50 | 0.01 |
| V-on-Sn antisite | 1.93 | 0.01 |
| V-on-Ac antisite | 2.40 | 0.01 |
| Sn vacancy | 2.47 | 0.02 |
| Sn-on-V antisite | 1.11 | 0.04 |
| Sn-on-Ac antisite | 2.73 | 0.02 |
| Ac vacancy | 2.74 | 0.05 |
| Ac-on-V antisite | 4.36 | 0.02 |
| Ac-on-Sn antisite | 4.32 | 0.01 |

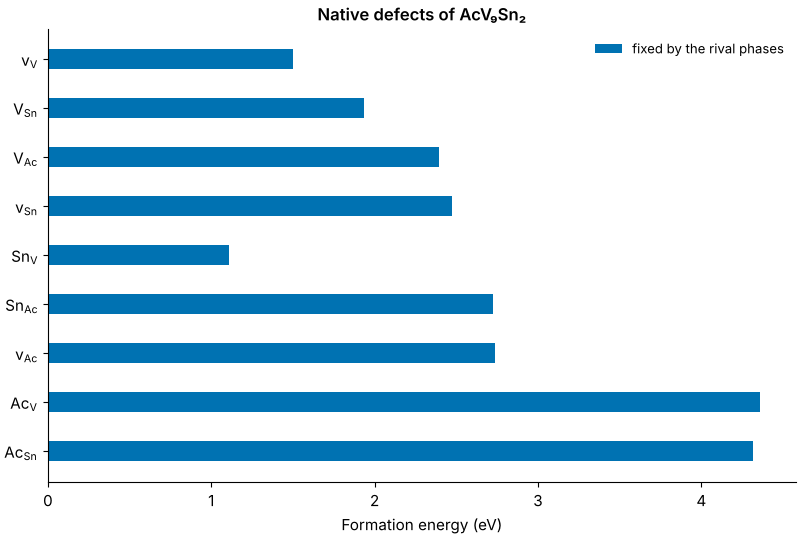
Each defect's formation energy at the chemical potentials that the neighbouring phases fix. A small v is a vacancy. A pair of elements is an atom of the first on a site of the second.

## Disorder that keeps the composition

A set of defects that keeps the composition has an energy that depends on no chemical potential. Its members are far apart. In its error bar their changes with k add with their signs.

| Set | Defects | Their E_f against the pure elements (eV) | Sum (eV) | For each defect (eV) |
|---|---|---|---|---|
| V–Sn exchange | V-on-Sn antisite, Sn-on-V antisite | (2.57) + (0.48) | 3.04 ± 0.04 | 1.52 |
| Schottky set | Ac vacancy, 2 × Sn vacancy, 9 × V vacancy | (3.82) + 2 × (3.09) + 9 × (1.49), with 12 atoms returned to the crystal at −0.182 each | 21.20 ± 0.04 | 1.77 |
| V–Ac exchange | V-on-Ac antisite, Ac-on-V antisite | (3.50) + (3.26) | 6.76 ± 0.02 | 3.38 |
| Sn–Ac exchange | Sn-on-Ac antisite, Ac-on-Sn antisite | (3.20) + (3.85) | 7.04 ± 0.01 | 3.52 |

## Limits

The supercell has 96 atoms, and no larger one was tried. Each kind was calculated on one site, from one start. Clusters and impurities are left out, so the cheapest defect is only that among defects of single atoms. In 4 of the states that count the energy had nearly stopped falling, but a force of over 0.1 eV/Å was left. The error bars cover the k-points, and the unfinished relaxation, and leave out the cell's size, the functional and any lower minimum that no start found. Only one of the polymorph's orderings was used, and it stands for orderings with 86% of the weight at 300 K. The ions' moments start with 7 V up and 7 V down in the cell of 24 atoms, an order taken from the study of its magnetism. No Hubbard term is added.
